# The orderings of Na4SrTe2F2 on framework F1

The nominal charges in Na4SrTe2F2 are Na +1, Sr +2, Te -2 and F -1. This lists ways in which its elements can be arranged on one framework, each relaxed, atoms and cell together. These energies come from a learned interatomic potential, not from DFT, and are for static structures at zero pressure.

Framework F1 was taken from state S1. In its cell of 36 atoms, Na and Sr share sites, which gives 4845 arrangements. With the shared sites taken as alike it has space group Cmcm, and 8 symmetry operations map the cell on itself. Symmetry leaves 643 distinct ones, and all were relaxed. In 242 the atoms left the framework as they relaxed.

The mean cell, in Å and degrees: a 8.224, b 8.215, c 13.795, α 84.5, β 85.0, γ 112.3
Its other atoms, in fractional coordinates:
Te 0.402 0.655 0.884
Te 0.596 0.347 0.117
Te 0.214 0.964 0.632
Te 0.786 0.030 0.366
Te 0.905 0.155 0.883
Te 0.099 0.846 0.119
Te 0.712 0.468 0.635
Te 0.285 0.533 0.367
F 0.286 0.035 0.367
F 0.714 0.967 0.633
F 0.405 0.156 0.875
F 0.596 0.844 0.125
F 0.782 0.531 0.368
F 0.219 0.468 0.634
F 0.906 0.656 0.876
F 0.095 0.343 0.125
The shared sites:
1 0.515 0.274 0.446
2 0.490 0.742 0.551
3 0.435 0.936 0.267
4 0.313 0.314 0.731
5 0.158 0.910 0.870
6 0.848 0.088 0.131
7 0.503 0.002 0.000
8 0.751 0.751 0.001
9 0.687 0.680 0.266
10 0.567 0.068 0.730
11 0.011 0.763 0.446
12 0.984 0.225 0.549
13 0.931 0.432 0.270
14 0.815 0.822 0.733
15 0.651 0.410 0.870
16 0.347 0.590 0.130
17 0.997 0.498 0.002
18 0.249 0.249 0.000
19 0.184 0.183 0.269
20 0.064 0.562 0.732

Each line gives the elements on the shared sites in that order, the space group before relaxing if it isn't P1, the number of arrangements that symmetry makes the same as this one, the relaxed volume in Å³/atom, and the energy in meV per atom above the lowest state of Na4SrTe2F2 that the search found. These are the 100 lowest of the 643, in no order.

Sr Na Na Na Sr Na Na Na Na Na Na Sr Na Na Na Na Na Na Sr Na, ×8, 23.00, +41.6
Na Sr Na Na Na Na Sr Na Sr Na Na Sr Na Na Na Na Na Na Na Na, ×8, 22.71, +45.1
Na Na Na Sr Na Na Na Na Sr Na Na Sr Sr Na Na Na Na Na Na Na, ×8, 23.38, +51.1
Sr Na Na Sr Na Na Na Na Na Na Sr Na Sr Na Na Na Na Na Na Na, ×8, 22.63, +37.3
Sr Na Sr Sr Na Na Na Na Na Na Na Na Sr Na Na Na Na Na Na Na, ×8, 23.29, +49.5
Sr Na Na Na Na Na Na Na Na Na Na Sr Na Na Sr Na Na Na Na Sr, ×8, 23.08, +46.9
Sr Na Na Na Na Na Na Na Na Na Na Sr Sr Na Na Na Na Na Na Sr, ×8, 22.93, +31.3
Na Na Na Na Sr Na Na Na Na Na Na Sr Na Na Sr Na Sr Na Na Na, ×8, 22.37, +22.3, left the framework
Sr Na Na Na Na Na Na Na Sr Na Na Sr Na Na Na Sr Na Na Na Na, ×8, 23.07, +47.4
Na Sr Na Na Na Na Na Sr Na Na Na Sr Sr Na Na Na Na Na Na Na, ×8, 22.85, +42.2
Na Na Na Na Na Na Sr Na Na Na Sr Sr Na Na Na Na Sr Na Na Na, P-1, ×4, 23.16, +50.4
Sr Na Na Na Na Na Na Sr Na Na Na Sr Na Na Na Na Na Na Na Sr, ×8, 23.00, +42.8
Sr Na Na Na Na Na Sr Na Na Na Sr Na Sr Na Na Na Na Na Na Na, ×8, 22.84, +51.1
Na Sr Sr Na Na Na Na Na Na Na Na Sr Sr Na Na Na Na Na Na Na, ×4, 22.60, +33.0
Sr Na Na Na Na Na Na Na Sr Na Na Sr Na Na Na Na Na Sr Na Na, ×8, 23.00, +40.7
Sr Na Na Na Na Na Na Na Na Na Sr Sr Na Na Na Na Na Na Na Sr, ×8, 22.39, +16.3
Sr Na Sr Na Na Na Na Na Na Na Na Sr Na Na Na Na Na Na Na Sr, P-1, ×4, 22.89, +30.6
Na Na Sr Na Na Na Na Na Na Sr Na Sr Sr Na Na Na Na Na Na Na, ×8, 23.14, +46.1
Sr Na Na Na Na Na Sr Na Na Na Na Sr Na Na Na Na Na Na Sr Na, ×8, 23.05, +41.1
Sr Na Na Na Na Na Na Na Sr Na Na Sr Na Na Na Na Na Na Sr Na, ×8, 22.92, +35.1
Na Sr Sr Na Sr Na Na Na Na Na Na Sr Na Na Na Na Na Na Na Na, ×8, 22.82, +43.1
Na Na Na Na Na Na Na Na Sr Sr Na Sr Sr Na Na Na Na Na Na Na, ×8, 23.38, +50.7
Sr Na Na Sr Na Na Na Na Na Na Na Sr Na Na Na Na Na Na Na Sr, ×8, 22.98, +41.0
Sr Na Na Na Na Na Na Na Na Na Na Sr Sr Na Na Sr Na Na Na Na, ×8, 23.15, +46.9
Na Na Na Na Na Na Na Na Na Na Sr Sr Sr Na Na Na Sr Na Na Na, ×8, 23.05, +45.1
Na Sr Na Na Na Na Na Na Na Na Na Sr Na Na Na Sr Na Na Na Sr, ×8, 22.75, +51.5
Na Sr Na Sr Na Na Na Na Na Na Na Sr Sr Na Na Na Na Na Na Na, ×8, 22.63, +37.2
Na Sr Na Na Na Na Na Na Sr Na Na Sr Sr Na Na Na Na Na Na Na, ×4, 22.72, +40.2
Na Sr Na Na Na Na Sr Na Na Na Na Sr Sr Na Na Na Na Na Na Na, ×8, 22.72, +43.0
Na Na Sr Na Na Na Na Na Na Na Na Sr Sr Sr Na Na Na Na Na Na, ×8, 23.15, +46.1
Na Na Na Sr Na Na Na Na Na Sr Na Sr Sr Na Na Na Na Na Na Na, ×8, 23.53, +51.4
Sr Na Na Na Na Na Na Na Sr Na Na Sr Na Na Na Na Na Na Na Sr, ×8, 22.90, +30.7
Sr Na Na Na Na Na Sr Na Na Na Na Sr Na Na Na Na Na Na Na Sr, ×8, 23.00, +40.5
Na Na Na Na Sr Na Na Na Na Na Sr Sr Sr Na Na Na Na Na Na Na, ×8, 23.00, +41.5
Sr Na Na Na Na Na Na Na Na Na Na Sr Sr Na Na Na Na Na Sr Na, ×8, 22.92, +38.9
Sr Na Na Na Na Na Na Na Na Na Sr Sr Na Na Na Sr Na Na Na Na, Cm, ×4, 22.41, +26.8
Na Na Sr Na Na Na Na Na Sr Sr Na Sr Na Na Na Na Na Na Na Na, ×8, 23.07, +49.5
Na Sr Na Na Sr Na Na Na Na Na Na Sr Sr Na Na Na Na Na Na Na, ×8, 22.70, +44.7
Na Na Na Na Na Na Sr Na Na Na Sr Sr Sr Na Na Na Na Na Na Na, ×8, 23.02, +40.3
Sr Na Sr Na Na Na Na Na Na Na Sr Na Sr Na Na Na Na Na Na Na, Cm, ×4, 22.83, +48.6
Sr Na Na Na Sr Na Na Na Na Na Na Sr Na Na Na Na Na Na Na Sr, ×8, 23.08, +47.4
Na Sr Na Na Na Na Na Na Na Na Na Sr Sr Na Na Na Sr Na Na Na, ×8, 22.84, +45.3
Na Na Na Na Na Na Na Na Na Na Na Sr Sr Na Na Na Na Na Sr Sr, ×8, 23.16, +49.8
Na Na Sr Sr Na Na Na Na Na Na Na Sr Sr Na Na Na Na Na Na Na, ×8, 23.36, +44.2
Sr Na Na Na Na Sr Na Na Na Na Na Sr Na Na Na Na Na Na Na Sr, ×8, 22.97, +41.4
Sr Na Na Na Na Na Na Na Na Na Na Sr Sr Na Na Na Na Sr Na Na, ×8, 23.05, +42.8
Na Na Sr Na Sr Na Na Na Na Na Na Na Sr Na Sr Na Na Na Na Na, Cm, ×4, 23.50, +38.1, left the framework
Sr Na Na Na Sr Na Na Na Sr Na Na Sr Na Na Na Na Na Na Na Na, ×8, 22.96, +42.0
Na Na Sr Na Na Na Na Na Na Na Na Sr Sr Na Na Na Na Na Na Sr, ×8, 23.38, +44.5
Na Na Na Na Na Na Na Na Na Na Sr Sr Sr Na Na Na Na Na Na Sr, P-1, ×4, 22.93, +31.6
Sr Sr Na Na Na Na Na Na Na Na Sr Sr Na Na Na Na Na Na Na Na, C2/m, ×1, 21.98, 0.0
Sr Na Na Na Na Na Sr Na Na Na Na Sr Na Na Na Na Sr Na Na Na, P-1, ×4, 23.18, +50.3
Sr Na Na Na Na Sr Na Na Sr Na Na Sr Na Na Na Na Na Na Na Na, ×8, 23.08, +47.1
Sr Na Sr Na Na Na Na Na Na Na Na Sr Sr Na Na Na Na Na Na Na, ×8, 22.92, +35.1
Sr Na Na Na Na Na Na Na Sr Na Na Sr Na Na Na Na Sr Na Na Na, ×8, 23.02, +41.2
Sr Na Na Na Na Na Na Na Na Na Sr Sr Sr Na Na Na Na Na Na Na, ×8, 22.38, +21.2
Sr Na Na Na Sr Na Na Na Na Na Sr Na Na Na Na Na Na Na Na Sr, ×8, 22.84, +47.3
Na Na Na Na Sr Sr Na Na Na Na Na Na Na Na Na Sr Na Na Na Sr, ×8, 23.70, +47.7, left the framework
Na Sr Sr Na Na Na Na Na Na Na Na Sr Na Na Na Na Na Na Na Sr, ×8, 22.70, +36.4
Sr Na Na Sr Na Na Na Na Na Na Na Na Sr Na Na Na Na Na Na Sr, ×8, 23.41, +51.3
Na Na Na Na Sr Na Na Na Sr Na Na Na Na Na Na Na Na Na Sr Sr, ×8, 24.05, +46.7, left the framework
Sr Na Na Sr Sr Na Na Na Na Na Na Sr Na Na Na Na Na Na Na Na, ×8, 23.10, +47.4
Sr Na Sr Na Na Na Na Na Sr Na Na Na Na Na Na Na Na Na Na Sr, ×8, 23.41, +50.7
Sr Na Na Na Na Na Na Sr Na Na Na Sr Sr Na Na Na Na Na Na Na, ×8, 23.03, +41.0
Na Na Na Na Na Na Na Na Na Sr Na Sr Sr Na Na Na Na Na Na Sr, ×8, 23.29, +49.5
Sr Na Na Sr Na Na Na Na Sr Na Na Sr Na Na Na Na Na Na Na Na, ×8, 22.94, +30.5
Sr Na Na Sr Na Na Sr Na Na Na Na Sr Na Na Na Na Na Na Na Na, ×8, 23.04, +42.7
Sr Sr Na Na Na Na Na Na Na Na Na Sr Sr Na Na Na Na Na Na Na, ×8, 22.39, +16.3
Sr Na Na Na Na Na Sr Na Sr Na Na Sr Na Na Na Na Na Na Na Na, ×8, 22.99, +43.0
Sr Na Na Na Na Na Na Na Na Na Na Sr Sr Na Sr Na Na Na Na Na, ×8, 23.01, +41.0
Sr Na Sr Na Na Na Na Na Na Na Sr Sr Na Na Na Na Na Na Na Na, ×8, 22.35, +21.5
Na Na Sr Na Na Sr Na Na Na Na Na Sr Na Na Na Sr Na Na Na Na, ×8, 23.64, +48.1, left the framework
Sr Na Na Na Na Na Na Na Na Sr Na Sr Sr Na Na Na Na Na Na Na, P-1, ×4, 22.93, +30.6
Na Sr Na Na Na Na Na Na Na Na Na Sr Sr Na Na Na Na Na Na Sr, ×8, 22.71, +37.1
Sr Na Na Na Na Na Na Na Na Na Na Sr Na Na Na Na Na Sr Na Sr, ×8, 23.04, +41.3
Sr Na Sr Na Na Na Na Na Sr Na Na Sr Na Na Na Na Na Na Na Na, ×8, 22.85, +39.7
Sr Na Na Na Na Na Na Na Na Na Na Sr Sr Na Na Na Sr Na Na Na, ×8, 23.04, +44.8
Sr Na Na Na Na Sr Na Na Na Na Na Sr Sr Na Na Na Na Na Na Na, ×8, 23.10, +47.0
Sr Na Na Na Na Na Sr Na Na Na Sr Sr Na Na Na Na Na Na Na Na, ×8, 22.41, +23.9
Sr Na Sr Na Na Na Sr Na Na Na Na Sr Na Na Na Na Na Na Na Na, ×8, 23.01, +44.7
Na Na Na Na Na Na Na Na Na Sr Na Sr Sr Na Na Na Na Na Sr Na, ×8, 23.37, +47.6
Sr Sr Na Na Na Na Na Na Na Na Na Na Sr Na Na Na Na Na Na Sr, P-1, ×4, 22.89, +31.2
Na Na Sr Na Na Na Na Na Sr Na Na Sr Na Na Na Na Na Na Na Sr, ×8, 23.10, +48.8
Na Sr Na Na Na Na Na Na Na Na Na Sr Sr Na Na Na Na Na Sr Na, Cm, ×4, 22.58, +35.7
Sr Na Na Na Sr Na Na Na Na Na Na Sr Sr Na Na Na Na Na Na Na, ×8, 22.98, +42.0
Sr Na Na Na Na Na Na Na Na Na Na Sr Na Na Na Na Na Na Sr Sr, ×8, 22.92, +30.9
Sr Na Na Na Na Sr Na Na Na Na Sr Sr Na Na Na Na Na Na Na Na, Cm, ×4, 22.43, +26.6
Sr Na Na Na Na Na Na Na Sr Na Na Sr Sr Na Na Na Na Na Na Na, ×8, 22.98, +40.9
Sr Na Na Na Na Na Na Na Na Na Sr Sr Na Na Na Na Sr Na Na Na, ×8, 22.41, +24.0
Sr Na Na Na Na Na Na Na Sr Na Na Sr Na Na Sr Na Na Na Na Na, ×8, 22.97, +41.2
Sr Na Na Na Na Na Sr Na Na Na Na Sr Sr Na Na Na Na Na Na Na, ×8, 23.02, +40.5
Sr Na Na Na Na Na Na Na Sr Sr Na Sr Na Na Na Na Na Na Na Na, ×8, 22.91, +30.8
Sr Na Na Na Na Na Na Sr Sr Na Na Sr Na Na Na Na Na Na Na Na, ×8, 23.00, +44.5
Sr Na Sr Na Na Na Na Na Na Na Na Na Sr Na Na Na Na Na Na Sr, ×8, 23.24, +49.3
Na Sr Na Na Na Na Na Na Na Na Na Sr Sr Na Na Sr Na Na Na Na, ×8, 22.86, +47.0
Sr Na Na Na Sr Na Na Na Na Na Sr Sr Na Na Na Na Na Na Na Na, ×8, 22.41, +25.9
Sr Na Na Sr Na Na Na Na Na Na Na Sr Na Na Sr Na Na Na Na Na, ×8, 23.17, +46.5
Sr Na Na Na Na Na Na Na Na Na Na Sr Na Na Na Sr Na Na Na Sr, ×8, 22.96, +41.8
Sr Na Na Sr Na Na Na Na Na Na Na Sr Sr Na Na Na Na Na Na Na, ×8, 22.98, +30.7
Na Na Na Na Na Na Na Na Sr Sr Na Sr Na Na Na Na Na Na Na Sr, ×8, 23.41, +47.6

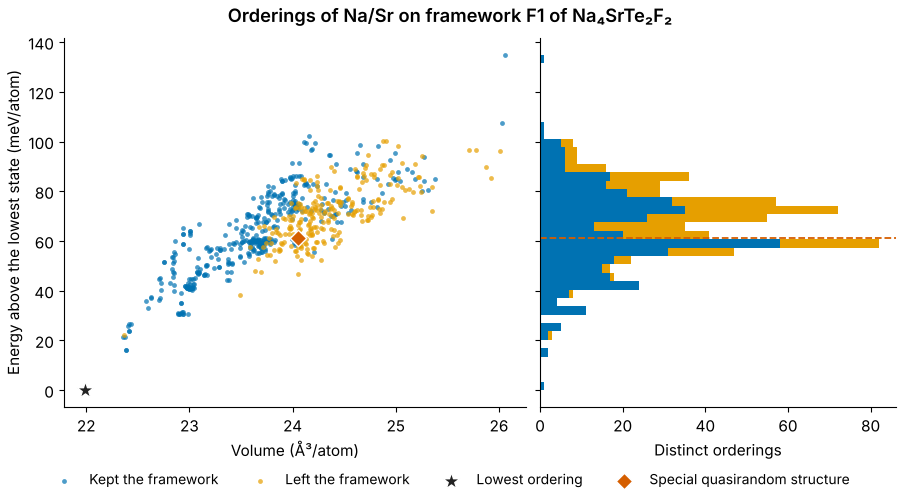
The 643 distinct orderings of Na/Sr in the 36-atom cell of framework F1 lie from 0.0 to +134.9 meV/atom once relaxed. The special quasirandom structure lies at +61.2. The mean over all arrangements is +66.1. In 242 the atoms left the framework.
